# The electronic structure of Si3Sn2Se9O, state by state (part 1 of 3)

The nominal charges in Si3Sn2Se9O are Si +4, Sn +4, Se -2 and O -2. A search with a learned interatomic potential found its low states, of which a few were chosen to stand for the rest. The states were relaxed in DFT (VASP 6.6.1, r²SCAN+rVV10, PAW, a cutoff of 600 eV, no spin-orbit coupling and no U), keeping their symmetry. They were picked by the potential's energies, as the lowest states of the close polymorphs and of some unlike ones, with samples of the orderings, so some low states are left out. The relaxations used a coarser k-mesh than the final energies and bands. A structure is given by its space group, its conventional cell in Å and degrees, and one atom of each site, with its Wyckoff position and fractional coordinates. Wave vectors and meshes refer to the primitive cell that was calculated, which isn't always the one printed. An atom's neighbours are those within 1.2 times the distance of its nearest, with each distance scaled by the two atoms' covalent radii, and any within the sum of those radii.

F1-1, one ordering of polymorph F1, has 45 atoms in the cell that was calculated.
Its relaxation, from the learned potential's structure, with the volume in Å³/atom, the pressure in GPa, the largest force in eV/Å and the energy in meV/atom above the last step's:
26.549 +1.16 0.248 +2.08
27.082 +0.84 0.248 +1.25
27.324 -0.04 0.091 +0.21
27.262 -0.10 0.075 +0.16
27.245 +0.05 0.023 0.00
Relaxed:
P1; a 4.776, b 15.531, c 18.292, α 113.6, β 91.6, γ 98.1
Si 0.387 0.198 0.056
Si 0.470 0.404 0.143
Si 0.736 0.985 0.666
Si 0.843 0.226 0.407
Si 0.410 0.358 0.453
Si 0.748 0.043 0.003
Si 0.838 0.194 0.736
Si 0.047 0.594 0.209
Si 0.145 0.802 0.272
Sn 0.739 0.005 0.333
Sn 0.005 0.546 0.519
Sn 0.134 0.784 0.599
Sn 0.042 0.611 0.880
Sn 0.144 0.850 0.958
Sn 0.440 0.396 0.805
Se 0.977 0.129 0.287
Se 0.227 0.287 0.175
Se 0.767 0.498 0.256
Se 0.255 0.450 0.396
Se 0.339 0.703 0.317
Se 0.811 0.666 0.476
Se 0.986 0.902 0.386
Se 0.460 0.892 0.550
Se 0.607 0.131 0.461
Se 0.019 0.088 0.628
Se 0.650 0.285 0.682
Se 0.657 0.447 0.574
Se 0.251 0.509 0.753
Se 0.326 0.665 0.643
Se 0.820 0.726 0.838
Se 0.917 0.894 0.721
Se 0.491 0.931 0.891
Se 0.552 0.091 0.774
Se 0.054 0.122 0.949
Se 0.118 0.285 0.851
Se 0.657 0.313 0.030
Se 0.735 0.507 0.935
Se 0.248 0.500 0.100
Se 0.343 0.735 0.006
Se 0.846 0.692 0.166
Se 0.940 0.973 0.077
Se 0.398 0.889 0.214
O 0.566 0.119 0.064
O 0.627 0.294 0.396
O 0.131 0.292 0.464
Si has 4 Se/O at 1.63–2.30 Å; Sn has 4 Se at 2.54–2.59 Å.
By those neighbours, the Si polyhedra share corners and edges with one another and form isolated groups and chains; the Sn polyhedra share corners and edges with one another and form isolated groups and chains. All the bonds between cations and anions together form sheets.

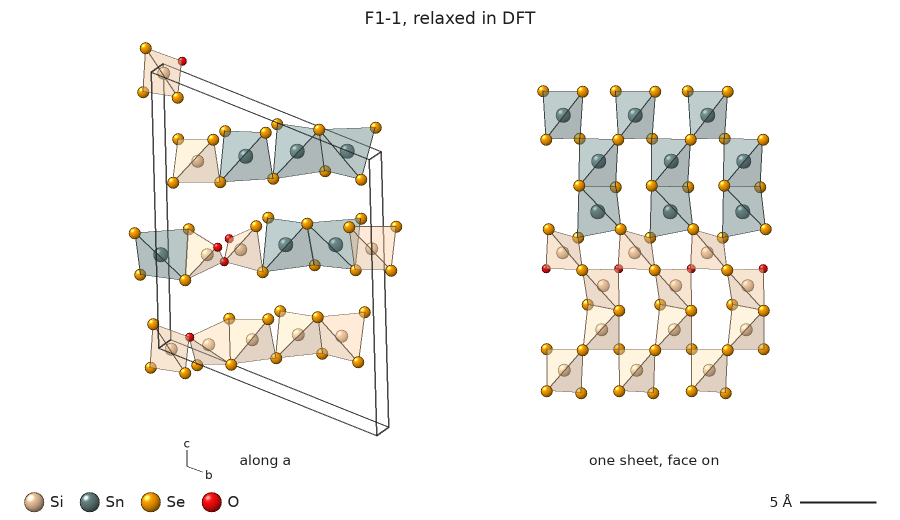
F1-1, relaxed in DFT, seen along a (left) and as one sheet, face on (right), with its conventional cell outlined. Polyhedra are drawn round Si and Sn.

Volume 27.24 Å³/atom. Energy +5.7 meV/atom above DFT's lowest, where the learned potential had +0.7 above its own lowest of these.
On the final k-mesh, 5×2×2, the largest force is 0.024 eV/Å.
The gap is 1.65 eV, and the smallest direct one 1.79 eV.
The valence top lies at k = (0.400, 0.500, 0.000) in the calculated cell's axes, and is, by the weights at the k-mesh's own edge, 94% Se p. Its inverse masses along x, y and z are 0.36, 0.42 and 0.10 per electron mass.
The conduction bottom lies at k = (0.000, 0.000, 0.000) in the calculated cell's axes, and is, by the weights at the k-mesh's own edge, 52% Se p, 22% Sn s and 15% Se s. Its inverse masses along x, y and z are 1.87, 2.45 and 2.27 per electron mass.
The relaxation and the bands in r²SCAN+rVV10 took 3875 s on 16 CPU cores (AMD EPYC).
In our DFT code, on that code's own k-mesh, r²SCAN without rVV10 gives a gap of 1.73 eV and the hybrid with 16.1% exact exchange 2.67 eV. That share is 1/ε∞, with ε∞ = 6.21 from r²SCAN's linear response for F2-1, since this one's own ε∞ wasn't calculated. Adding the shift gives 2.59 eV.
The density of states per eV and atom, smeared by 0.1 eV, against the energy in eV from the valence top. An orbital's share counts only what lies in the atoms' spheres. Energies with no states are left out. Columns: total, O p, Si p, Se s, Se p, Sn s, Sn p.
-8.0: 0.11 0.02 0.01 0.00 0.01 0.00 0.00
-7.8: 0.19 0.01 0.01 0.01 0.03 0.01 0.00
-7.6: 0.18 0.02 0.01 0.01 0.03 0.01 0.00
-7.4: 0.21 0.00 0.00 0.02 0.04 0.03 0.00
-7.2: 0.32 0.00 0.00 0.03 0.05 0.06 0.00
-7.0: 0.29 0.00 0.00 0.03 0.05 0.06 0.00
-6.8: 0.27 0.01 0.00 0.04 0.04 0.05 0.00
-6.6: 0.40 0.01 0.00 0.06 0.07 0.05 0.00
-6.4: 0.37 0.01 0.00 0.06 0.06 0.04 0.00
-6.2: 0.24 0.01 0.00 0.04 0.04 0.03 0.00
-6.0: 0.14 0.02 0.00 0.02 0.02 0.01 0.00
-5.8: 0.24 0.07 0.02 0.02 0.02 0.00 0.00
-5.6: 0.21 0.06 0.02 0.01 0.03 0.00 0.00
-5.4: 0.41 0.11 0.03 0.02 0.06 0.00 0.00
-5.2: 0.28 0.08 0.02 0.01 0.04 0.00 0.00
-5.0: 0.25 0.07 0.02 0.01 0.04 0.00 0.00
-4.8: 0.25 0.04 0.02 0.01 0.06 0.00 0.01
-4.6: 0.40 0.02 0.04 0.01 0.12 0.00 0.01
-4.4: 0.38 0.02 0.04 0.01 0.11 0.00 0.01
-4.2: 0.47 0.02 0.04 0.01 0.15 0.00 0.02
-4.0: 0.51 0.04 0.04 0.01 0.15 0.00 0.02
-3.8: 0.60 0.06 0.03 0.01 0.18 0.00 0.04
-3.6: 0.67 0.06 0.03 0.01 0.20 0.00 0.05
-3.4: 0.61 0.05 0.02 0.01 0.19 0.00 0.05
-3.2: 0.60 0.03 0.03 0.01 0.21 0.00 0.04
-3.0: 0.59 0.02 0.03 0.01 0.22 0.00 0.04
-2.8: 0.68 0.02 0.04 0.01 0.26 0.00 0.04
-2.6: 0.71 0.03 0.03 0.01 0.28 0.00 0.04
-2.4: 0.79 0.02 0.03 0.01 0.32 0.00 0.04
-2.2: 0.72 0.02 0.03 0.01 0.31 0.00 0.04
-2.0: 0.71 0.01 0.02 0.01 0.31 0.00 0.04
-1.8: 0.69 0.01 0.01 0.01 0.31 0.00 0.03
-1.6: 0.63 0.01 0.01 0.01 0.28 0.00 0.02
-1.4: 0.59 0.01 0.01 0.01 0.28 0.00 0.01
-1.2: 0.75 0.01 0.01 0.01 0.36 0.00 0.01
-1.0: 0.91 0.01 0.01 0.01 0.45 0.00 0.01
-0.8: 0.94 0.01 0.01 0.01 0.47 0.00 0.01
-0.6: 0.88 0.01 0.00 0.00 0.46 0.00 0.01
-0.4: 0.57 0.00 0.00 0.00 0.30 0.00 0.00
-0.2: 0.43 0.00 0.00 0.00 0.23 0.00 0.00
0.0: 0.20 0.00 0.00 0.00 0.11 0.00 0.00
0.2: 0.01 0.00 0.00 0.00 0.00 0.00 0.00
1.6: 0.01 0.00 0.00 0.00 0.00 0.00 0.00
1.8: 0.17 0.00 0.00 0.01 0.06 0.03 0.00
2.0: 0.38 0.00 0.00 0.01 0.13 0.06 0.00
2.2: 0.37 0.00 0.00 0.01 0.14 0.05 0.00
2.4: 0.35 0.00 0.00 0.01 0.13 0.05 0.01
2.6: 0.08 0.00 0.00 0.00 0.02 0.01 0.00
2.8: 0.14 0.00 0.01 0.00 0.03 0.00 0.01
3.0: 0.32 0.00 0.01 0.01 0.07 0.00 0.02
3.2: 0.43 0.00 0.01 0.01 0.09 0.00 0.03
3.4: 0.47 0.00 0.02 0.02 0.10 0.00 0.03
3.6: 0.39 0.00 0.02 0.01 0.07 0.00 0.03
3.8: 0.42 0.00 0.02 0.01 0.07 0.00 0.04
4.0: 0.47 0.00 0.02 0.02 0.08 0.00 0.05
4.2: 0.56 0.00 0.03 0.02 0.09 0.00 0.07
4.4: 0.69 0.00 0.04 0.02 0.11 0.00 0.08
4.6: 0.71 0.00 0.04 0.02 0.12 0.00 0.08
4.8: 0.72 0.00 0.04 0.02 0.12 0.00 0.08
5.0: 0.69 0.00 0.05 0.02 0.12 0.00 0.08
5.2: 0.67 0.00 0.05 0.02 0.11 0.00 0.07
5.4: 0.66 0.00 0.06 0.01 0.11 0.00 0.07
5.6: 0.62 0.00 0.06 0.01 0.10 0.00 0.06
5.8: 0.54 0.00 0.05 0.01 0.09 0.00 0.04
6.0: 0.48 0.00 0.05 0.01 0.07 0.00 0.03

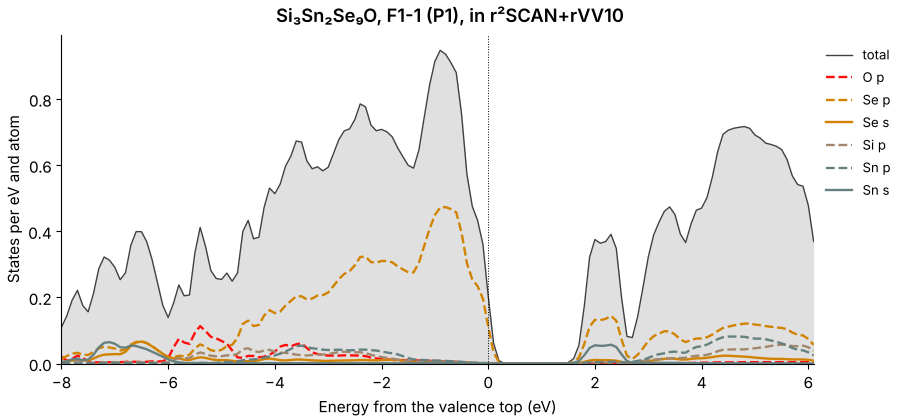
Density of states of F1-1, smeared by 0.1 eV. The gap on the k-mesh is 1.65 eV. The valence top has most weight on Se p, and the conduction bottom on Se p. No bands along a path were calculated for this cell of 45 atoms.

F1-12, an ordered state, has 45 atoms in the cell that was calculated.
Its relaxation, from the learned potential's structure, with the volume in Å³/atom, the pressure in GPa, the largest force in eV/Å and the energy in meV/atom above the last step's:
26.568 +1.17 0.261 +2.13
27.102 +0.84 0.263 +1.27
27.313 -0.02 0.065 +0.13
27.256 -0.04 0.078 +0.12
27.260 +0.04 0.021 0.00
Relaxed:
P1; a 4.794, b 15.581, c 18.281, α 114.2, β 91.5, γ 98.3
Si 0.334 0.165 0.060
Si 0.751 0.007 0.667
Si 0.791 0.218 0.419
Si 0.435 0.374 0.473
Si 0.765 0.033 0.014
Si 0.852 0.216 0.741
Si 0.441 0.405 0.804
Si 0.041 0.587 0.195
Si 0.142 0.795 0.259
Sn 0.728 0.996 0.330
Sn 0.444 0.387 0.133
Sn 0.041 0.566 0.516
Sn 0.150 0.804 0.593
Sn 0.041 0.605 0.868
Sn 0.170 0.844 0.948
Se 0.959 0.135 0.299
Se 0.204 0.264 0.181
Se 0.789 0.502 0.254
Se 0.245 0.440 0.398
Se 0.347 0.697 0.300
Se 0.849 0.679 0.466
Se 0.972 0.888 0.375
Se 0.473 0.917 0.550
Se 0.517 0.108 0.451
Se 0.032 0.113 0.632
Se 0.128 0.295 0.527
Se 0.634 0.307 0.693
Se 0.695 0.488 0.585
Se 0.271 0.496 0.748
Se 0.369 0.691 0.637
Se 0.850 0.722 0.824
Se 0.933 0.913 0.717
Se 0.518 0.940 0.892
Se 0.580 0.112 0.779
Se 0.158 0.312 0.852
Se 0.573 0.259 0.005
Se 0.706 0.504 0.922
Se 0.195 0.486 0.080
Se 0.362 0.725 0.992
Se 0.842 0.685 0.152
Se 0.920 0.943 0.072
Se 0.396 0.886 0.205
O 0.549 0.098 0.070
O 0.618 0.298 0.412
O 0.046 0.098 0.003
Si has 4 Se/O at 1.63–2.30 Å; Sn has 4 Se at 2.53–2.60 Å.
By those neighbours, the Si polyhedra share corners and edges with one another and form isolated groups and chains; the Sn polyhedra share edges with one another and form isolated groups. All the bonds between cations and anions together form sheets.

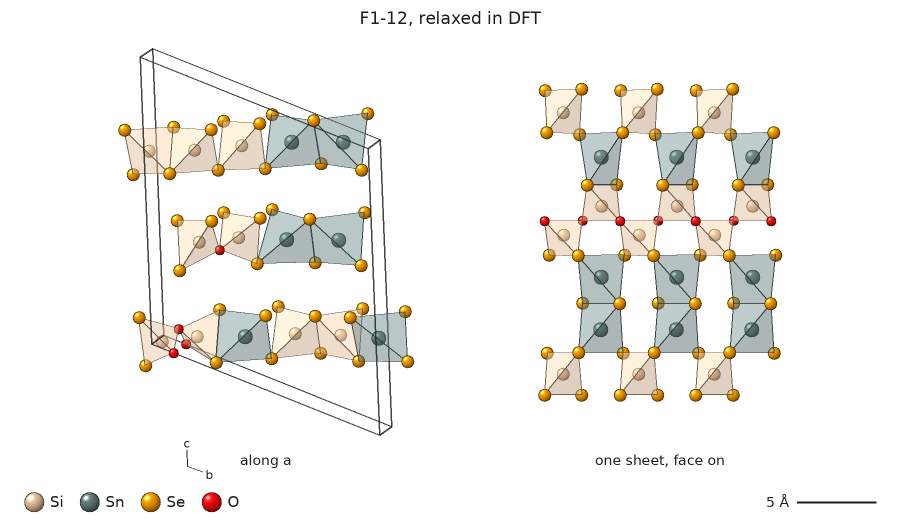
F1-12, relaxed in DFT, seen along a (left) and as one sheet, face on (right), with its conventional cell outlined. Polyhedra are drawn round Si and Sn.

Volume 27.26 Å³/atom. Energy +6.7 meV/atom above DFT's lowest, where the learned potential had +2.2 above its own lowest of these.
On the final k-mesh, 5×2×2, the largest force is 0.022 eV/Å.
The gap is 1.61 eV, and the smallest direct one 1.77 eV.
The valence top lies at k = (0.400, 0.500, 0.000) in the calculated cell's axes, and is, by the weights at the k-mesh's own edge, 95% Se p. Its inverse masses along x, y and z are 0.57, 0.42 and 0.46 per electron mass.
The conduction bottom lies at k = (0.000, 0.000, 0.000) in the calculated cell's axes, and is, by the weights at the k-mesh's own edge, 50% Se p, 21% Sn s, 16% Se s, 4% Sn p and 3% Si s. Its inverse masses along x, y and z are 2.10, 2.82 and 2.33 per electron mass.
The relaxation and the bands in r²SCAN+rVV10 took 5555 s on 16 CPU cores (AMD EPYC).
In our DFT code, on that code's own k-mesh, r²SCAN without rVV10 gives a gap of 1.69 eV and the hybrid with 16.1% exact exchange 2.62 eV. That share is 1/ε∞, with ε∞ = 6.21 from r²SCAN's linear response for F2-1, since this one's own ε∞ wasn't calculated. Adding the shift gives 2.54 eV.
The density of states per eV and atom, smeared by 0.1 eV, against the energy in eV from the valence top. An orbital's share counts only what lies in the atoms' spheres. Energies with no states are left out. Columns: total, O p, Si p, Se s, Se p, Sn s, Sn p.
-8.0: 0.12 0.02 0.01 0.00 0.02 0.01 0.00
-7.8: 0.18 0.02 0.01 0.01 0.03 0.01 0.00
-7.6: 0.20 0.01 0.01 0.01 0.03 0.01 0.00
-7.4: 0.25 0.00 0.00 0.02 0.04 0.04 0.00
-7.2: 0.25 0.00 0.00 0.02 0.04 0.05 0.00
-7.0: 0.33 0.00 0.00 0.03 0.05 0.07 0.00
-6.8: 0.29 0.00 0.00 0.04 0.05 0.05 0.00
-6.6: 0.35 0.01 0.00 0.06 0.06 0.05 0.00
-6.4: 0.37 0.01 0.00 0.06 0.06 0.05 0.00
-6.2: 0.22 0.01 0.00 0.04 0.04 0.02 0.00
-6.0: 0.15 0.02 0.00 0.02 0.02 0.01 0.00
-5.8: 0.22 0.07 0.02 0.01 0.02 0.00 0.00
-5.6: 0.18 0.05 0.01 0.01 0.02 0.00 0.00
-5.4: 0.38 0.11 0.03 0.02 0.05 0.00 0.00
-5.2: 0.31 0.09 0.03 0.01 0.04 0.00 0.00
-5.0: 0.31 0.08 0.03 0.01 0.05 0.00 0.01
-4.8: 0.31 0.04 0.03 0.01 0.08 0.00 0.01
-4.6: 0.39 0.02 0.04 0.01 0.12 0.00 0.01
-4.4: 0.36 0.02 0.04 0.01 0.11 0.00 0.01
-4.2: 0.47 0.02 0.04 0.01 0.15 0.00 0.02
-4.0: 0.49 0.04 0.03 0.01 0.14 0.00 0.03
-3.8: 0.58 0.06 0.03 0.01 0.17 0.00 0.03
-3.6: 0.67 0.06 0.03 0.01 0.20 0.00 0.05
-3.4: 0.65 0.04 0.03 0.01 0.21 0.00 0.05
-3.2: 0.60 0.03 0.03 0.01 0.21 0.00 0.05
-3.0: 0.62 0.03 0.03 0.01 0.23 0.00 0.04
-2.8: 0.66 0.02 0.03 0.01 0.25 0.00 0.04
-2.6: 0.71 0.03 0.04 0.01 0.28 0.00 0.04
-2.4: 0.80 0.03 0.03 0.01 0.33 0.00 0.04
-2.2: 0.75 0.02 0.03 0.01 0.32 0.00 0.04
-2.0: 0.66 0.01 0.02 0.01 0.29 0.00 0.03
-1.8: 0.66 0.01 0.01 0.01 0.29 0.00 0.03
-1.6: 0.64 0.01 0.01 0.01 0.29 0.00 0.02
-1.4: 0.60 0.01 0.01 0.01 0.28 0.00 0.01
-1.2: 0.75 0.01 0.01 0.01 0.36 0.00 0.01
-1.0: 0.95 0.01 0.01 0.01 0.47 0.00 0.01
-0.8: 0.90 0.01 0.01 0.01 0.46 0.00 0.01
-0.6: 0.79 0.00 0.00 0.00 0.41 0.00 0.01
-0.4: 0.64 0.00 0.00 0.00 0.34 0.00 0.00
-0.2: 0.44 0.00 0.00 0.00 0.24 0.00 0.00
0.0: 0.18 0.00 0.00 0.00 0.10 0.00 0.00
0.2: 0.01 0.00 0.00 0.00 0.00 0.00 0.00
1.6: 0.02 0.00 0.00 0.00 0.01 0.00 0.00
1.8: 0.22 0.00 0.00 0.01 0.08 0.03 0.00
2.0: 0.44 0.00 0.00 0.01 0.16 0.06 0.01
2.2: 0.36 0.00 0.00 0.01 0.13 0.05 0.00
2.4: 0.26 0.00 0.00 0.01 0.10 0.04 0.00
2.6: 0.05 0.00 0.00 0.00 0.01 0.00 0.00
2.8: 0.14 0.00 0.01 0.00 0.03 0.00 0.01
3.0: 0.33 0.00 0.01 0.01 0.07 0.00 0.02
3.2: 0.42 0.00 0.01 0.01 0.09 0.00 0.03
3.4: 0.42 0.00 0.01 0.01 0.09 0.00 0.03
3.6: 0.42 0.00 0.02 0.01 0.08 0.00 0.03
3.8: 0.42 0.00 0.02 0.01 0.07 0.00 0.04
4.0: 0.55 0.00 0.03 0.02 0.09 0.00 0.05
4.2: 0.58 0.00 0.03 0.02 0.09 0.00 0.07
4.4: 0.68 0.00 0.04 0.02 0.10 0.00 0.08
4.6: 0.73 0.00 0.04 0.02 0.12 0.00 0.08
4.8: 0.70 0.00 0.04 0.02 0.12 0.00 0.08
5.0: 0.68 0.00 0.05 0.02 0.12 0.00 0.08
5.2: 0.66 0.00 0.05 0.02 0.11 0.00 0.07
5.4: 0.66 0.00 0.06 0.01 0.11 0.00 0.06
5.6: 0.64 0.00 0.06 0.01 0.11 0.00 0.05
5.8: 0.54 0.00 0.05 0.01 0.09 0.00 0.04
6.0: 0.44 0.00 0.05 0.01 0.07 0.00 0.03

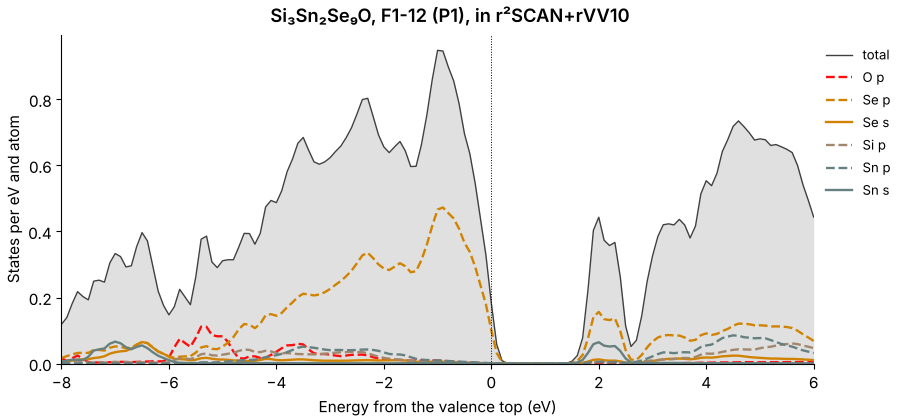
Density of states of F1-12, smeared by 0.1 eV. The gap on the k-mesh is 1.61 eV. The valence top has most weight on Se p, and the conduction bottom on Se p. No bands along a path were calculated for this cell of 45 atoms.

F1-1646, an ordering of polymorph F1, has 45 atoms in the cell that was calculated.
Relaxed:
P1; a 4.730, b 15.470, c 18.486, α 112.0, β 91.4, γ 98.2
Si 0.701 0.986 0.648
Si 0.122 0.774 0.927
Si 0.481 0.473 0.496
Si 0.622 0.785 0.607
Si 0.071 0.653 0.568
Si 0.447 0.413 0.137
Si 0.041 0.602 0.198
Si 0.437 0.350 0.785
Si 0.349 0.145 0.698
Sn 0.018 0.552 0.856
Sn 0.373 0.251 0.410
Sn 0.770 0.035 0.335
Sn 0.320 0.189 0.061
Sn 0.718 0.976 0.989
Sn 0.641 0.799 0.260
Se 0.382 0.864 0.871
Se 0.853 0.904 0.717
Se 0.826 0.676 0.818
Se 0.247 0.448 0.738
Se 0.796 0.549 0.609
Se 0.630 0.262 0.674
Se 0.191 0.365 0.531
Se 0.020 0.065 0.593
Se 0.580 0.139 0.461
Se 0.451 0.868 0.542
Se 0.967 0.916 0.379
Se 0.303 0.696 0.313
Se 0.252 0.572 0.454
Se 0.753 0.506 0.245
Se 0.666 0.385 0.383
Se 0.164 0.314 0.182
Se 0.056 0.151 0.285
Se 0.543 0.083 0.115
Se 0.452 0.919 0.214
Se 0.944 0.866 0.038
Se 0.875 0.697 0.142
Se 0.325 0.677 0.974
Se 0.235 0.508 0.090
Se 0.702 0.437 0.901
Se 0.627 0.316 0.027
Se 0.179 0.230 0.813
Se 0.999 0.090 0.936
O 0.353 0.719 0.627
O 0.853 0.721 0.558
O 0.524 0.065 0.706
Si has 4 Se/O at 1.63–2.34 Å; Sn has 4 Se at 2.54–2.56 Å.
By those neighbours, the Si polyhedra share corners and edges with one another and form isolated groups and chains; the Sn polyhedra share corners and edges with one another and form isolated groups and chains. All the bonds between cations and anions together form sheets.
Volume 27.49 Å³/atom. Energy +17.9 meV/atom above DFT's lowest, where the learned potential had +11.3 above its own lowest of these.
On the final k-mesh, 5×2×2, the largest force is 0.034 eV/Å.
The gap is 1.76 eV, and the smallest direct one 1.90 eV.
The valence top lies at k = (0.400, 0.000, 0.500) in the calculated cell's axes, and is, by the weights at the k-mesh's own edge, 96% Se p. Its inverse masses along x, y and z are 0.19, 0.13 and 0.03 per electron mass.
The conduction bottom lies at k = (0.000, 0.000, 0.000) in the calculated cell's axes, and is, by the weights at the k-mesh's own edge, 51% Se p, 23% Sn s and 16% Se s. Its inverse masses along x, y and z are 1.92, 2.79 and 1.98 per electron mass.
The relaxation and the bands in r²SCAN+rVV10 took 11898 s on 16 CPU cores (AMD EPYC).
In our DFT code, on that code's own k-mesh, r²SCAN without rVV10 gives a gap of 1.79 eV and the hybrid with 16.1% exact exchange 2.73 eV. That share is 1/ε∞, with ε∞ = 6.21 from r²SCAN's linear response for F2-1, since this one's own ε∞ wasn't calculated. Adding the shift gives 2.70 eV.

F1-17, an ordered state, has 45 atoms in the cell that was calculated.
Its relaxation, from the learned potential's structure, with the volume in Å³/atom, the pressure in GPa, the largest force in eV/Å and the energy in meV/atom above the last step's:
26.907 +1.15 0.260 +2.06
27.448 +0.81 0.265 +1.25
27.620 +0.02 0.027 0.00
Relaxed:
P1; a 4.752, b 15.365, c 18.607, α 111.9, β 90.7, γ 98.6
Si 0.440 0.384 0.466
Si 0.339 0.176 0.396
Si 0.634 0.790 0.596
Si 0.466 0.412 0.145
Si 0.382 0.212 0.052
Si 0.742 0.055 0.995
Si 0.019 0.544 0.195
Si 0.441 0.422 0.805
Si 0.338 0.214 0.733
Sn 0.745 0.014 0.667
Sn 0.136 0.861 0.950
Sn 0.037 0.623 0.876
Sn 0.742 0.974 0.325
Sn 0.036 0.586 0.531
Sn 0.614 0.736 0.251
Se 0.491 0.947 0.885
Se 0.929 0.888 0.704
Se 0.826 0.740 0.832
Se 0.362 0.698 0.650
Se 0.264 0.520 0.756
Se 0.717 0.472 0.578
Se 0.630 0.323 0.699
Se 0.153 0.276 0.502
Se 0.071 0.126 0.619
Se 0.512 0.076 0.444
Se 0.439 0.889 0.550
Se 0.936 0.853 0.368
Se 0.819 0.701 0.485
Se 0.262 0.639 0.310
Se 0.250 0.475 0.412
Se 0.631 0.283 0.361
Se 0.245 0.288 0.173
Se 0.072 0.090 0.282
Se 0.437 0.857 0.204
Se 0.921 0.979 0.065
Se 0.868 0.634 0.134
Se 0.327 0.744 0.999
Se 0.703 0.509 0.920
Se 0.626 0.336 0.027
Se 0.147 0.313 0.839
Se 0.053 0.144 0.948
Se 0.510 0.118 0.784
O 0.739 0.476 0.207
O 0.557 0.129 0.055
O 0.240 0.481 0.142
Si has 4 Se/O at 1.63–2.30 Å; Sn has 4 Se at 2.54–2.60 Å.
By those neighbours, the Si polyhedra share corners and edges with one another and form isolated groups and chains; the Sn polyhedra share edges with one another and form isolated groups. All the bonds between cations and anions together form sheets.

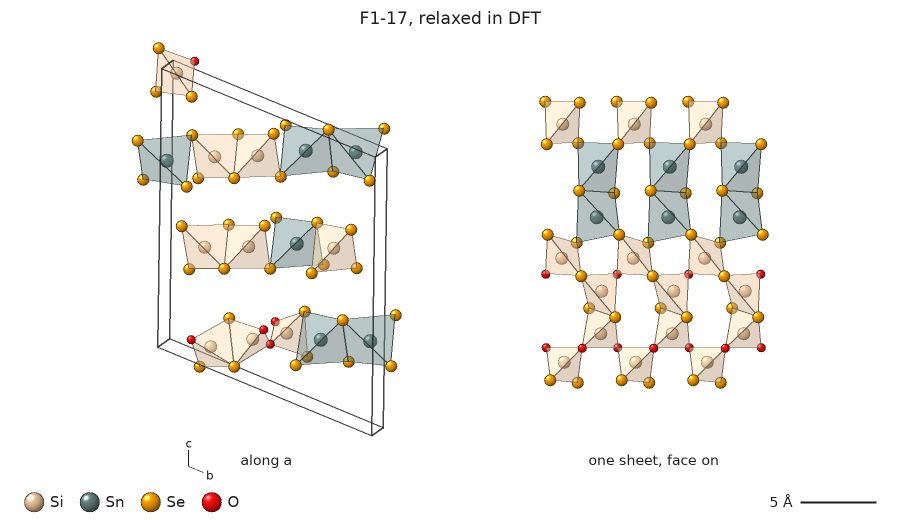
F1-17, relaxed in DFT, seen along a (left) and as one sheet, face on (right), with its conventional cell outlined. Polyhedra are drawn round Si and Sn.

Volume 27.62 Å³/atom. Energy +7.8 meV/atom above DFT's lowest, where the learned potential had +2.4 above its own lowest of these.
On the final k-mesh, 5×2×2, the largest force is 0.029 eV/Å.
The gap is 1.74 eV, and the smallest direct one 1.89 eV.
The valence top lies at k = (0.400, 0.500, 0.500) in the calculated cell's axes, and is, by the weights at the k-mesh's own edge, 95% Se p. Its inverse masses along x, y and z are 0.01, 0.27 and 0.05 per electron mass.
The conduction bottom lies at k = (0.000, 0.000, 0.000) in the calculated cell's axes, and is, by the weights at the k-mesh's own edge, 52% Se p, 21% Sn s, 15% Se s and 3% Si s. Its inverse masses along x, y and z are 1.56, 2.42 and 2.09 per electron mass.
The relaxation and the bands in r²SCAN+rVV10 took 4660 s on 16 CPU cores (AMD EPYC).
In our DFT code, on that code's own k-mesh, r²SCAN without rVV10 gives a gap of 1.81 eV and the hybrid with 16.1% exact exchange 2.73 eV. That share is 1/ε∞, with ε∞ = 6.21 from r²SCAN's linear response for F2-1, since this one's own ε∞ wasn't calculated. Adding the shift gives 2.66 eV.
The density of states per eV and atom, smeared by 0.1 eV, against the energy in eV from the valence top. An orbital's share counts only what lies in the atoms' spheres. Energies with no states are left out. Columns: total, O p, Si p, Se s, Se p, Sn s, Sn p.
-8.0: 0.08 0.02 0.01 0.00 0.01 0.01 0.00
-7.8: 0.15 0.01 0.00 0.00 0.02 0.02 0.00
-7.6: 0.20 0.02 0.01 0.01 0.03 0.02 0.00
-7.4: 0.27 0.00 0.00 0.02 0.04 0.04 0.00
-7.2: 0.26 0.00 0.00 0.02 0.04 0.05 0.00
-7.0: 0.27 0.00 0.00 0.02 0.04 0.05 0.00
-6.8: 0.28 0.01 0.00 0.04 0.05 0.05 0.00
-6.6: 0.41 0.01 0.00 0.07 0.07 0.05 0.00
-6.4: 0.36 0.01 0.00 0.06 0.06 0.04 0.00
-6.2: 0.27 0.01 0.00 0.04 0.05 0.03 0.00
-6.0: 0.22 0.03 0.01 0.03 0.03 0.02 0.00
-5.8: 0.22 0.06 0.01 0.02 0.02 0.01 0.00
-5.6: 0.21 0.05 0.02 0.02 0.03 0.00 0.00
-5.4: 0.28 0.08 0.02 0.01 0.04 0.00 0.00
-5.2: 0.30 0.09 0.02 0.01 0.04 0.00 0.00
-5.0: 0.25 0.08 0.02 0.01 0.03 0.00 0.00
-4.8: 0.25 0.05 0.02 0.01 0.06 0.00 0.01
-4.6: 0.37 0.04 0.04 0.01 0.10 0.00 0.01
-4.4: 0.42 0.02 0.04 0.01 0.13 0.00 0.02
-4.2: 0.50 0.01 0.04 0.01 0.16 0.00 0.02
-4.0: 0.58 0.04 0.04 0.01 0.18 0.00 0.02
-3.8: 0.53 0.05 0.03 0.01 0.15 0.00 0.03
-3.6: 0.64 0.06 0.02 0.01 0.19 0.00 0.05
-3.4: 0.64 0.05 0.03 0.01 0.20 0.00 0.05
-3.2: 0.55 0.03 0.03 0.01 0.19 0.00 0.04
-3.0: 0.59 0.02 0.03 0.01 0.22 0.00 0.04
-2.8: 0.62 0.02 0.03 0.01 0.23 0.00 0.04
-2.6: 0.70 0.02 0.03 0.01 0.27 0.00 0.04
-2.4: 0.73 0.03 0.03 0.01 0.30 0.00 0.04
-2.2: 0.76 0.02 0.03 0.01 0.32 0.00 0.04
-2.0: 0.82 0.02 0.03 0.01 0.36 0.00 0.04
-1.8: 0.72 0.01 0.02 0.01 0.32 0.00 0.03
-1.6: 0.67 0.01 0.01 0.01 0.30 0.00 0.02
-1.4: 0.58 0.01 0.01 0.01 0.27 0.00 0.01
-1.2: 0.62 0.01 0.00 0.00 0.29 0.00 0.01
-1.0: 0.85 0.01 0.01 0.01 0.41 0.00 0.01
-0.8: 0.97 0.01 0.01 0.01 0.49 0.00 0.01
-0.6: 0.81 0.00 0.00 0.00 0.42 0.00 0.01
-0.4: 0.67 0.00 0.00 0.00 0.35 0.00 0.01
-0.2: 0.55 0.00 0.00 0.00 0.30 0.00 0.00
0.0: 0.22 0.00 0.00 0.00 0.12 0.00 0.00
0.2: 0.01 0.00 0.00 0.00 0.01 0.00 0.00
1.6: 0.01 0.00 0.00 0.00 0.00 0.00 0.00
1.8: 0.13 0.00 0.00 0.00 0.05 0.02 0.00
2.0: 0.34 0.00 0.00 0.01 0.12 0.05 0.00
2.2: 0.43 0.00 0.00 0.01 0.16 0.06 0.00
2.4: 0.33 0.00 0.00 0.01 0.12 0.05 0.00
2.6: 0.12 0.00 0.00 0.00 0.04 0.01 0.00
2.8: 0.08 0.00 0.00 0.00 0.01 0.00 0.01
3.0: 0.28 0.00 0.01 0.01 0.06 0.00 0.02
3.2: 0.45 0.00 0.01 0.01 0.09 0.00 0.03
3.4: 0.43 0.00 0.01 0.01 0.09 0.00 0.03
3.6: 0.43 0.00 0.02 0.01 0.09 0.00 0.03
3.8: 0.43 0.00 0.02 0.01 0.08 0.00 0.04
4.0: 0.49 0.00 0.02 0.02 0.08 0.00 0.05
4.2: 0.57 0.00 0.03 0.02 0.08 0.00 0.07
4.4: 0.71 0.00 0.04 0.03 0.11 0.00 0.08
4.6: 0.74 0.00 0.04 0.02 0.12 0.00 0.08
4.8: 0.74 0.00 0.04 0.02 0.12 0.00 0.08
5.0: 0.69 0.00 0.05 0.02 0.11 0.00 0.08
5.2: 0.69 0.01 0.05 0.02 0.12 0.00 0.07
5.4: 0.64 0.00 0.05 0.01 0.11 0.00 0.06
5.6: 0.58 0.00 0.05 0.01 0.10 0.00 0.06
5.8: 0.54 0.00 0.05 0.01 0.09 0.00 0.05
6.0: 0.52 0.00 0.05 0.01 0.08 0.00 0.04

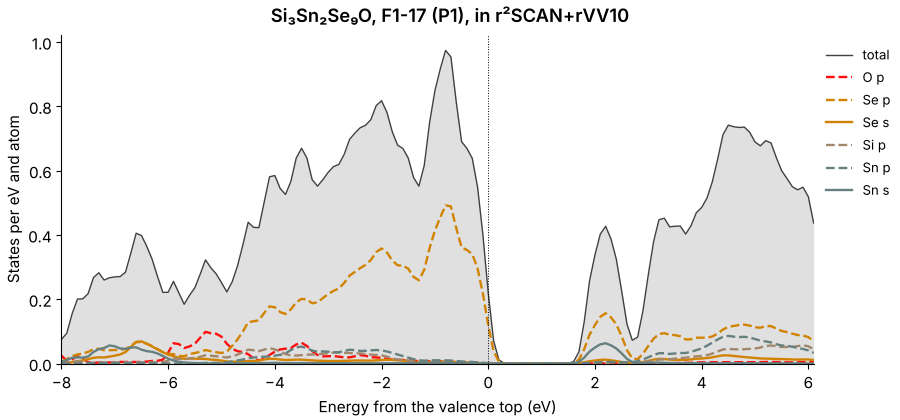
Density of states of F1-17, smeared by 0.1 eV. The gap on the k-mesh is 1.74 eV. The valence top has most weight on Se p, and the conduction bottom on Se p. No bands along a path were calculated for this cell of 45 atoms.

F1-6, an ordered state, has 45 atoms in the cell that was calculated.
Its relaxation, from the learned potential's structure, with the volume in Å³/atom, the pressure in GPa, the largest force in eV/Å and the energy in meV/atom above the last step's:
26.663 +1.16 0.245 +2.05
27.199 +0.83 0.250 +1.20
27.397 -0.01 0.027 0.00
Relaxed:
P1; a 4.768, b 15.718, c 18.383, α 113.2, β 96.1, γ 98.2
Si 0.035 0.059 0.473
Si 0.068 0.199 0.408
Si 0.606 0.328 0.346
Si 0.511 0.969 0.515
Si 0.619 0.684 0.130
Si 0.695 0.841 0.083
Si 0.151 0.579 0.181
Si 0.364 0.409 0.792
Si 0.400 0.551 0.726
Sn 0.938 0.684 0.657
Sn 0.793 0.121 0.944
Sn 0.824 0.274 0.859
Sn 0.973 0.842 0.577
Sn 0.254 0.982 0.019
Sn 0.644 0.472 0.265
Se 0.423 0.966 0.888
Se 0.780 0.843 0.701
Se 0.989 0.116 0.818
Se 0.380 0.992 0.636
Se 0.490 0.265 0.736
Se 0.077 0.412 0.685
Se 0.323 0.205 0.523
Se 0.562 0.531 0.609
Se 0.900 0.336 0.457
Se 0.128 0.683 0.531
Se 0.466 0.471 0.391
Se 0.610 0.824 0.453
Se 0.013 0.626 0.303
Se 0.782 0.051 0.358
Se 0.930 0.825 0.192
Se 0.274 0.189 0.299
Se 0.568 0.984 0.142
Se 0.799 0.315 0.234
Se 0.118 0.143 0.072
Se 0.255 0.433 0.143
Se 0.630 0.279 0.985
Se 0.821 0.555 0.073
Se 0.196 0.428 0.907
Se 0.360 0.703 0.029
Se 0.686 0.549 0.833
Se 0.880 0.828 0.970
Se 0.271 0.694 0.780
O 0.805 0.046 0.530
O 0.242 0.981 0.459
O 0.423 0.663 0.192
Si has 4 Se/O at 1.63–2.31 Å; Sn has 4 Se at 2.55–2.59 Å.
By those neighbours, the Si polyhedra share corners and edges with one another and form isolated groups and chains; the Sn polyhedra share corners and edges with one another and form isolated groups and chains. All the bonds between cations and anions together form sheets.

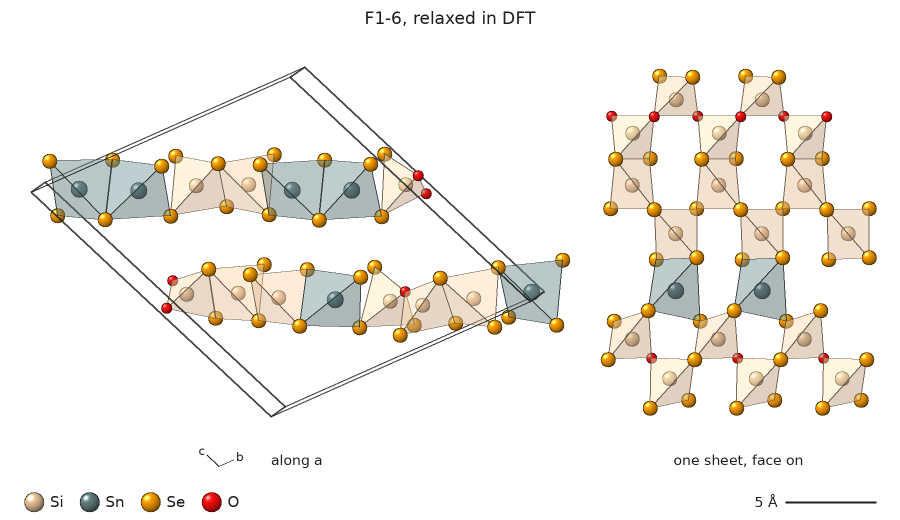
F1-6, relaxed in DFT, seen along a (left) and as one sheet, face on (right), with its conventional cell outlined. Polyhedra are drawn round Si and Sn.

Volume 27.40 Å³/atom. Energy +7.1 meV/atom above DFT's lowest, where the learned potential had +1.9 above its own lowest of these.
On the final k-mesh, 5×2×2, the largest force is 0.024 eV/Å.
The gap is 1.69 eV, and the smallest direct one 1.80 eV.
The valence top lies at k = (0.400, 0.000, 0.500) in the calculated cell's axes, and is, by the weights at the k-mesh's own edge, 95% Se p. Its inverse masses along x, y and z are 0.45, 0.31 and 0.10 per electron mass.
The conduction bottom lies at k = (0.000, 0.000, 0.000) in the calculated cell's axes, and is, by the weights at the k-mesh's own edge, 54% Se p, 22% Sn s and 13% Se s. Its inverse masses along x, y and z are 1.79, 2.08 and 1.98 per electron mass.
The relaxation and the bands in r²SCAN+rVV10 took 3812 s on 16 CPU cores (Intel(R) Xeon(R) Processor).
In our DFT code, on that code's own k-mesh, r²SCAN without rVV10 gives a gap of 1.73 eV and the hybrid with 16.1% exact exchange 2.65 eV. That share is 1/ε∞, with ε∞ = 6.21 from r²SCAN's linear response for F2-1, since this one's own ε∞ wasn't calculated. Adding the shift gives 2.61 eV.
The density of states per eV and atom, smeared by 0.1 eV, against the energy in eV from the valence top. An orbital's share counts only what lies in the atoms' spheres. Energies with no states are left out. Columns: total, O p, Si s, Si p, Se s, Se p, Sn s, Sn p.
-8.0: 0.03 0.02 0.00 0.00 0.00 0.00 0.00 0.00
-7.8: 0.12 0.01 0.02 0.00 0.00 0.02 0.01 0.00
-7.6: 0.30 0.02 0.05 0.01 0.02 0.05 0.03 0.00
-7.4: 0.23 0.00 0.04 0.00 0.02 0.04 0.03 0.00
-7.2: 0.23 0.00 0.02 0.00 0.02 0.04 0.04 0.00
-7.0: 0.31 0.00 0.03 0.00 0.03 0.05 0.06 0.00
-6.8: 0.30 0.01 0.03 0.00 0.04 0.05 0.05 0.00
-6.6: 0.38 0.01 0.03 0.00 0.06 0.06 0.06 0.00
-6.4: 0.35 0.01 0.04 0.00 0.06 0.06 0.04 0.00
-6.2: 0.28 0.01 0.03 0.00 0.05 0.05 0.03 0.00
-6.0: 0.18 0.02 0.01 0.01 0.02 0.03 0.01 0.00
-5.8: 0.25 0.07 0.01 0.02 0.02 0.03 0.01 0.00
-5.6: 0.21 0.06 0.01 0.02 0.01 0.03 0.00 0.00
-5.4: 0.39 0.11 0.01 0.03 0.02 0.06 0.00 0.00
-5.2: 0.30 0.08 0.01 0.03 0.02 0.05 0.00 0.00
-5.0: 0.28 0.08 0.01 0.03 0.01 0.04 0.00 0.00
-4.8: 0.10 0.02 0.00 0.01 0.00 0.02 0.00 0.00
-4.6: 0.23 0.01 0.00 0.02 0.01 0.07 0.00 0.01
-4.4: 0.43 0.03 0.00 0.04 0.01 0.13 0.00 0.02
-4.2: 0.52 0.03 0.00 0.04 0.01 0.16 0.00 0.02
-4.0: 0.60 0.04 0.00 0.04 0.01 0.18 0.00 0.03
-3.8: 0.60 0.04 0.00 0.04 0.01 0.18 0.00 0.03
-3.6: 0.65 0.06 0.00 0.03 0.01 0.19 0.00 0.05
-3.4: 0.62 0.05 0.00 0.03 0.01 0.20 0.00 0.05
-3.2: 0.59 0.03 0.00 0.03 0.01 0.20 0.00 0.04
-3.0: 0.62 0.02 0.00 0.03 0.01 0.22 0.00 0.04
-2.8: 0.65 0.02 0.00 0.03 0.01 0.24 0.00 0.04
-2.6: 0.68 0.02 0.00 0.03 0.01 0.27 0.00 0.04
-2.4: 0.72 0.02 0.00 0.03 0.01 0.29 0.00 0.04
-2.2: 0.68 0.02 0.00 0.03 0.01 0.29 0.00 0.04
-2.0: 0.81 0.02 0.00 0.03 0.01 0.36 0.00 0.04
-1.8: 0.77 0.01 0.00 0.02 0.01 0.34 0.00 0.04
-1.6: 0.63 0.01 0.00 0.01 0.01 0.29 0.00 0.02
-1.4: 0.52 0.01 0.00 0.01 0.01 0.24 0.00 0.01
-1.2: 0.70 0.01 0.00 0.01 0.01 0.33 0.00 0.01
-1.0: 0.86 0.01 0.00 0.01 0.01 0.42 0.00 0.01
-0.8: 0.97 0.01 0.00 0.01 0.01 0.49 0.00 0.01
-0.6: 0.88 0.00 0.00 0.00 0.00 0.45 0.00 0.01
-0.4: 0.67 0.00 0.00 0.00 0.00 0.35 0.00 0.00
-0.2: 0.51 0.00 0.00 0.00 0.00 0.27 0.00 0.00
0.0: 0.23 0.00 0.00 0.00 0.00 0.12 0.00 0.00
0.2: 0.01 0.00 0.00 0.00 0.00 0.01 0.00 0.00
1.6: 0.01 0.00 0.00 0.00 0.00 0.00 0.00 0.00
1.8: 0.12 0.00 0.00 0.00 0.00 0.04 0.02 0.00
2.0: 0.30 0.00 0.00 0.00 0.01 0.11 0.04 0.00
2.2: 0.51 0.00 0.00 0.00 0.01 0.19 0.07 0.01
2.4: 0.36 0.00 0.00 0.00 0.01 0.13 0.05 0.01
2.6: 0.05 0.00 0.00 0.00 0.00 0.01 0.01 0.00
2.8: 0.10 0.00 0.01 0.00 0.00 0.02 0.00 0.01
3.0: 0.28 0.00 0.03 0.01 0.01 0.05 0.00 0.02
3.2: 0.41 0.00 0.04 0.01 0.01 0.09 0.00 0.03
3.4: 0.45 0.00 0.05 0.01 0.01 0.10 0.00 0.03
3.6: 0.46 0.00 0.04 0.02 0.01 0.09 0.00 0.03
3.8: 0.41 0.00 0.02 0.02 0.01 0.07 0.00 0.04
4.0: 0.44 0.00 0.02 0.02 0.02 0.07 0.00 0.04
4.2: 0.59 0.00 0.02 0.03 0.02 0.09 0.00 0.06
4.4: 0.70 0.00 0.02 0.04 0.02 0.11 0.00 0.08
4.6: 0.72 0.00 0.02 0.05 0.02 0.11 0.00 0.08
4.8: 0.72 0.00 0.02 0.04 0.02 0.12 0.00 0.08
5.0: 0.69 0.00 0.01 0.05 0.02 0.12 0.00 0.08
5.2: 0.65 0.00 0.01 0.05 0.02 0.11 0.00 0.07
5.4: 0.70 0.01 0.01 0.06 0.02 0.12 0.00 0.07
5.6: 0.57 0.00 0.01 0.05 0.01 0.10 0.00 0.06
5.8: 0.53 0.00 0.01 0.05 0.01 0.09 0.00 0.05
6.0: 0.45 0.00 0.00 0.05 0.01 0.07 0.00 0.04

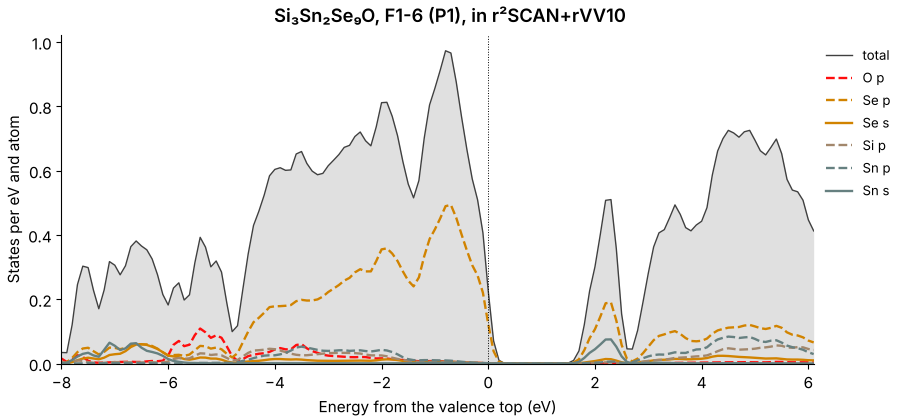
Density of states of F1-6, smeared by 0.1 eV. The gap on the k-mesh is 1.69 eV. The valence top has most weight on Se p, and the conduction bottom on Se p. No bands along a path were calculated for this cell of 45 atoms.

F1-707, an ordering of polymorph F1, has 45 atoms in the cell that was calculated.
Its relaxation, from the learned potential's structure, with the volume in Å³/atom, the pressure in GPa, the largest force in eV/Å and the energy in meV/atom above the last step's:
27.027 +6.86 16.942 +591.60
26.489 +7.29 17.120 +583.77
26.162 +7.18 16.587 +506.04
25.893 +7.23 16.115 +425.92
25.725 +7.04 15.227 +351.23
25.734 +6.72 13.938 +279.31
25.855 +6.11 12.500 +227.28
26.207 +4.86 9.853 +151.48
26.536 +3.71 8.014 +101.57
26.811 +3.03 6.348 +69.50
27.067 +2.25 4.698 +38.97
27.375 +1.50 3.471 +22.74
27.682 +0.86 2.515 +12.66
27.853 +0.51 1.966 +8.31
28.047 +0.06 0.915 +5.79
28.226 -0.08 1.192 +4.80
28.129 -0.11 1.875 +4.71
27.967 -0.02 2.112 +6.98
28.013 +0.02 0.959 +3.07
27.761 +0.22 1.630 +3.26
27.918 -0.12 0.533 +2.37
27.786 +0.09 0.621 +1.66
27.656 +0.17 1.259 +2.23
27.650 0.00 1.097 +2.41
27.683 +0.02 0.918 +1.33
27.486 +0.04 0.257 +1.00
27.550 +0.13 0.433 +0.85
27.565 0.00 0.339 +0.42
27.442 +0.12 0.543 +0.97
27.451 +0.08 0.456 +0.45
27.407 +0.06 0.100 +0.15
27.405 +0.07 0.216 +0.11
27.432 +0.02 0.087 +0.05
27.391 +0.03 0.051 +0.04
27.374 +0.04 0.050 +0.01
27.375 +0.02 0.031 0.00
Relaxed:
P1; a 4.739, b 15.751, c 18.438, α 65.2, β 90.0, γ 81.4
Si 0.292 0.983 0.331
Si 0.839 0.831 0.055
Si 0.947 0.625 0.129
Si 0.497 0.439 0.536
Si 0.620 0.235 0.585
Si 0.400 0.775 0.408
Si 0.983 0.593 0.488
Si 0.570 0.375 0.879
Si 0.270 0.964 0.008
Sn 0.239 0.031 0.651
Sn 0.672 0.151 0.947
Sn 0.355 0.794 0.733
Sn 0.963 0.580 0.810
Sn 0.559 0.421 0.196
Sn 0.682 0.186 0.269
Se 0.127 0.877 0.293
Se 0.096 0.730 0.171
Se 0.702 0.672 0.371
Se 0.771 0.529 0.244
Se 0.373 0.296 0.318
Se 0.760 0.357 0.476
Se 0.021 0.069 0.388
Se 0.450 0.148 0.527
Se 0.591 0.881 0.439
Se 0.048 0.915 0.608
Se 0.160 0.701 0.520
Se 0.675 0.692 0.680
Se 0.756 0.507 0.597
Se 0.291 0.470 0.765
Se 0.327 0.320 0.638
Se 0.857 0.283 0.831
Se 0.901 0.137 0.698
Se 0.412 0.059 0.888
Se 0.547 0.911 0.776
Se 0.146 0.691 0.861
Se 0.681 0.729 0.013
Se 0.749 0.465 0.933
Se 0.225 0.537 0.076
Se 0.379 0.271 0.989
Se 0.866 0.311 0.146
Se 0.034 0.049 0.069
Se 0.459 0.083 0.215
O 0.556 0.899 0.065
O 0.242 0.520 0.475
O 0.053 0.899 0.996
Si has 4 Se/O at 1.63–2.31 Å; Sn has 4 Se at 2.54–2.59 Å.
By those neighbours, the Si polyhedra share corners and edges with one another and form isolated groups and chains; the Sn polyhedra share corners and edges with one another and form isolated groups and chains. All the bonds between cations and anions together form sheets.

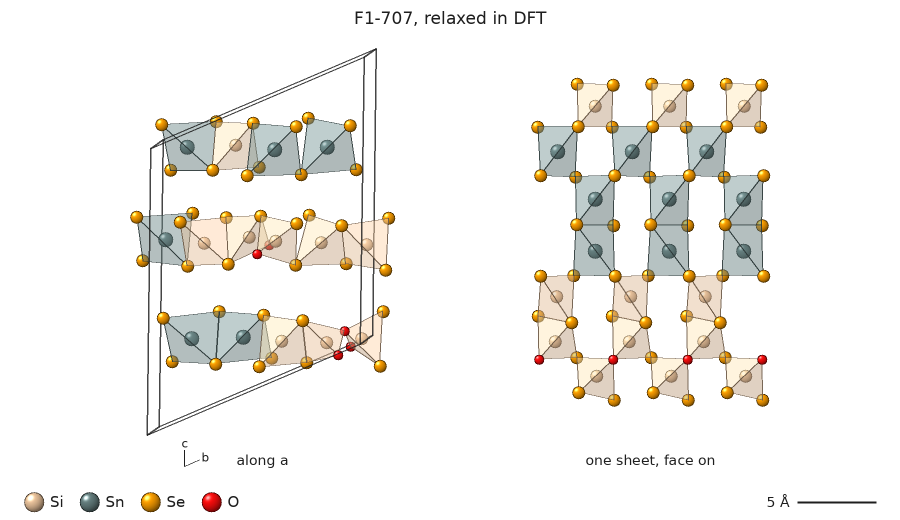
F1-707, relaxed in DFT, seen along a (left) and as one sheet, face on (right), with its conventional cell outlined. Polyhedra are drawn round Si and Sn.

Volume 27.38 Å³/atom. Energy +12.2 meV/atom above DFT's lowest, where the learned potential had +6.7 above its own lowest of these.
On the final k-mesh, 5×2×2, the largest force is 0.029 eV/Å.
The gap is 1.64 eV, and the smallest direct one 1.78 eV.
The valence top lies at k = (0.400, 0.500, 0.500) in the calculated cell's axes, and is, by the weights at the k-mesh's own edge, 94% Se p. Its inverse masses along x, y and z are 0.29, 0.26 and -0.01 per electron mass.
The conduction bottom lies at k = (0.000, 0.000, 0.000) in the calculated cell's axes, and is, by the weights at the k-mesh's own edge, 56% Se p, 23% Sn s and 11% Se s. Its inverse masses along x, y and z are 1.60, 1.40 and 1.53 per electron mass.
The relaxation and the bands in r²SCAN+rVV10 took 13070 s on 16 CPU cores (AMD EPYC).
In our DFT code, on that code's own k-mesh, r²SCAN without rVV10 gives a gap of 1.69 eV and the hybrid with 16.1% exact exchange 2.61 eV. That share is 1/ε∞, with ε∞ = 6.21 from r²SCAN's linear response for F2-1, since this one's own ε∞ wasn't calculated. Adding the shift gives 2.56 eV.
The density of states per eV and atom, smeared by 0.1 eV, against the energy in eV from the valence top. An orbital's share counts only what lies in the atoms' spheres. Energies with no states are left out. Columns: total, Si s, Si p, O p, Se s, Se p, Sn s, Sn p.
-8.0: 0.02 0.00 0.00 0.01 0.00 0.00 0.00 0.00
-7.8: 0.17 0.03 0.01 0.02 0.01 0.02 0.01 0.00
-7.6: 0.22 0.04 0.00 0.01 0.01 0.03 0.03 0.00
-7.4: 0.33 0.05 0.00 0.01 0.02 0.05 0.05 0.00
-7.2: 0.25 0.03 0.00 0.00 0.02 0.04 0.04 0.00
-7.0: 0.27 0.03 0.00 0.00 0.03 0.04 0.04 0.00
-6.8: 0.34 0.03 0.00 0.01 0.04 0.05 0.05 0.00
-6.6: 0.32 0.03 0.00 0.00 0.05 0.05 0.05 0.00
-6.4: 0.39 0.04 0.00 0.01 0.06 0.06 0.05 0.00
-6.2: 0.25 0.02 0.00 0.01 0.04 0.04 0.03 0.00
-6.0: 0.26 0.01 0.01 0.05 0.03 0.03 0.02 0.00
-5.8: 0.19 0.01 0.01 0.05 0.01 0.02 0.00 0.00
-5.6: 0.28 0.01 0.02 0.08 0.01 0.04 0.00 0.00
-5.4: 0.36 0.01 0.03 0.09 0.02 0.05 0.00 0.00
-5.2: 0.33 0.01 0.03 0.08 0.02 0.05 0.00 0.00
-5.0: 0.23 0.00 0.02 0.07 0.01 0.04 0.00 0.00
-4.8: 0.06 0.00 0.01 0.01 0.00 0.01 0.00 0.00
-4.6: 0.22 0.00 0.02 0.02 0.00 0.06 0.00 0.01
-4.4: 0.44 0.00 0.04 0.03 0.01 0.13 0.00 0.02
-4.2: 0.64 0.00 0.05 0.04 0.01 0.19 0.00 0.03
-4.0: 0.64 0.00 0.05 0.05 0.01 0.19 0.00 0.03
-3.8: 0.63 0.00 0.04 0.04 0.01 0.19 0.00 0.04
-3.6: 0.68 0.00 0.03 0.07 0.01 0.20 0.00 0.05
-3.4: 0.60 0.00 0.03 0.04 0.01 0.19 0.00 0.04
-3.2: 0.54 0.00 0.03 0.03 0.01 0.19 0.00 0.04
-3.0: 0.55 0.00 0.03 0.02 0.01 0.20 0.00 0.04
-2.8: 0.64 0.00 0.03 0.02 0.01 0.24 0.00 0.04
-2.6: 0.67 0.00 0.03 0.02 0.01 0.27 0.00 0.04
-2.4: 0.74 0.00 0.03 0.02 0.01 0.30 0.00 0.04
-2.2: 0.73 0.00 0.03 0.02 0.01 0.31 0.00 0.04
-2.0: 0.75 0.00 0.02 0.02 0.01 0.33 0.00 0.04
-1.8: 0.78 0.00 0.02 0.01 0.01 0.35 0.00 0.04
-1.6: 0.61 0.00 0.01 0.01 0.01 0.28 0.00 0.02
-1.4: 0.53 0.00 0.01 0.01 0.01 0.25 0.00 0.01
-1.2: 0.72 0.00 0.01 0.01 0.00 0.34 0.00 0.01
-1.0: 0.95 0.00 0.01 0.01 0.01 0.46 0.00 0.01
-0.8: 0.95 0.00 0.01 0.01 0.01 0.48 0.00 0.01
-0.6: 0.77 0.00 0.00 0.00 0.00 0.40 0.00 0.01
-0.4: 0.65 0.00 0.00 0.00 0.00 0.34 0.00 0.01
-0.2: 0.48 0.00 0.00 0.00 0.00 0.26 0.00 0.00
0.0: 0.20 0.00 0.00 0.00 0.00 0.11 0.00 0.00
0.2: 0.01 0.00 0.00 0.00 0.00 0.01 0.00 0.00
1.6: 0.03 0.00 0.00 0.00 0.00 0.01 0.00 0.00
1.8: 0.12 0.00 0.00 0.00 0.00 0.04 0.02 0.00
2.0: 0.27 0.00 0.00 0.00 0.01 0.09 0.04 0.00
2.2: 0.37 0.00 0.00 0.00 0.01 0.14 0.06 0.00
2.4: 0.42 0.00 0.00 0.00 0.01 0.16 0.06 0.01
2.6: 0.14 0.00 0.00 0.00 0.00 0.05 0.02 0.00
2.8: 0.14 0.01 0.01 0.00 0.00 0.02 0.00 0.01
3.0: 0.39 0.04 0.01 0.00 0.01 0.08 0.00 0.02
3.2: 0.47 0.05 0.01 0.00 0.01 0.10 0.00 0.02
3.4: 0.42 0.04 0.02 0.00 0.01 0.09 0.00 0.03
3.6: 0.41 0.03 0.02 0.00 0.01 0.08 0.00 0.03
3.8: 0.43 0.02 0.02 0.00 0.01 0.07 0.00 0.04
4.0: 0.46 0.02 0.03 0.00 0.02 0.07 0.00 0.05
4.2: 0.61 0.02 0.04 0.00 0.02 0.09 0.00 0.07
4.4: 0.67 0.02 0.04 0.00 0.02 0.10 0.00 0.08
4.6: 0.68 0.02 0.04 0.00 0.02 0.11 0.00 0.07
4.8: 0.71 0.02 0.05 0.00 0.02 0.12 0.00 0.07
5.0: 0.70 0.01 0.05 0.00 0.02 0.12 0.00 0.08
5.2: 0.69 0.01 0.05 0.00 0.02 0.12 0.00 0.08
5.4: 0.64 0.01 0.05 0.00 0.01 0.10 0.00 0.07
5.6: 0.61 0.01 0.05 0.00 0.01 0.10 0.00 0.06
5.8: 0.54 0.01 0.05 0.00 0.01 0.09 0.00 0.05
6.0: 0.44 0.00 0.04 0.00 0.01 0.07 0.00 0.04

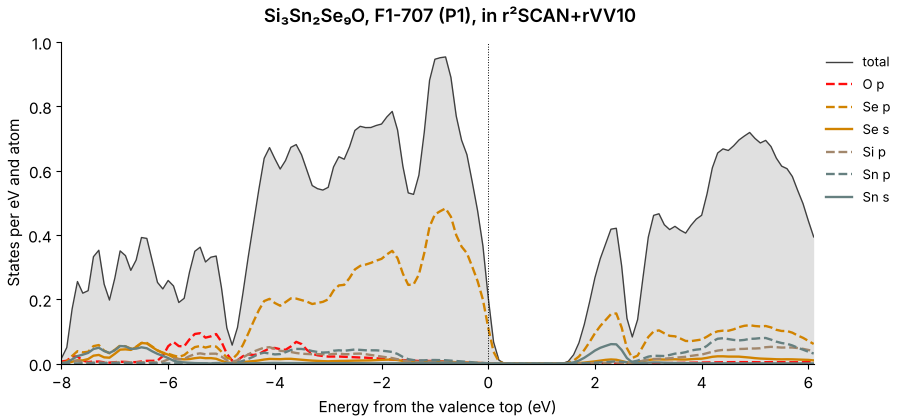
Density of states of F1-707, smeared by 0.1 eV. The gap on the k-mesh is 1.64 eV. The valence top has most weight on Se p, and the conduction bottom on Se p. No bands along a path were calculated for this cell of 45 atoms.
